# Charges and bonding: Ta5Sb4As5Se8N18, polymorph F1

The nominal charges in Ta5Sb4As5Se8N18 are Ta +5, Sb +5, As +5, Se -2 and N -3.

Values are for ordering F1-1 (P1) alone. It stands for 100% of this polymorph's weight at 300 K, which includes any orderings that have no DFT of their own.

Bader's analysis divides space at the surfaces across which the electron density has no gradient, so that each nucleus has a basin. The basins were found in the density of all electrons, rebuilt from the projector-augmented waves, with the weights of Yu and Trinkle in critic2. The smooth valence density was then added up in them, since a grid can't resolve the cusps at the nuclei.

The cell has 40 atoms, and these vectors in Å, which fix the axes x, y and z and all fractional coordinates: a₁ = (3.5626, 0.0000, -0.0013); a₂ = (-1.7731, 11.4864, -0.0030); a₃ = (-1.3860, -2.5616, 21.4062). The density is that of r²SCAN+rVV10 in VASP at 600 eV, on a 10×3×2 mesh of k-points, and is tabulated on a grid of 54×180×320 points.

```
       N       E                     dE             d eps       ncg     rms          rms(c)
DAV:   1    -0.719407309376E+03   -0.71941E+03   -0.22225E+01 23696   0.329E+01    0.609E+01
DAV:   2    -0.717855071975E+03    0.15522E+01   -0.28309E+01 24616   0.268E+01    0.498E+01
DAV:   3    -0.724971135901E+03   -0.71161E+01   -0.48441E+01 25040   0.347E+01    0.222E+01
DAV:   4    -0.718409329778E+03    0.65618E+01   -0.41814E+01 24912   0.264E+01    0.746E+00
DAV:   5    -0.715951303619E+03    0.24580E+01   -0.19525E+01 23632   0.121E+01    0.379E+00
DAV:   6    -0.716095337568E+03   -0.14403E+00   -0.13626E+00 23840   0.451E+00    0.764E+00
DAV:   7    -0.716125430811E+03   -0.30093E-01   -0.17550E-01 25480   0.184E+00    0.907E+00
DAV:   8    -0.716081354678E+03    0.44076E-01   -0.49875E-02 24544   0.105E+00    0.112E+01
DAV:   9    -0.715940631582E+03    0.14072E+00   -0.93495E-02 23032   0.188E+00    0.105E+01
DAV:  10    -0.715789901350E+03    0.15073E+00   -0.27393E-01 23944   0.374E+00    0.691E+00
DAV:  11    -0.715781886275E+03    0.80151E-02   -0.13683E-01 25000   0.194E+00    0.618E+00
DAV:  12    -0.715775270528E+03    0.66157E-02   -0.23787E-02 24640   0.111E+00    0.492E+00
DAV:  13    -0.715762133550E+03    0.13137E-01   -0.21416E-02 24312   0.115E+00    0.253E+00
DAV:  14    -0.715760225279E+03    0.19083E-02   -0.39536E-02 23440   0.172E+00    0.143E+00
DAV:  15    -0.715752135294E+03    0.80900E-02   -0.19462E-02 24440   0.108E+00    0.191E+00
DAV:  16    -0.715752144034E+03   -0.87398E-05   -0.12861E-02 24920   0.491E-01    0.139E+00
DAV:  17    -0.715750288183E+03    0.18559E-02   -0.40916E-03 24648   0.533E-01    0.139E+00
DAV:  18    -0.715750353945E+03   -0.65762E-04   -0.55076E-03 25688   0.366E-01    0.133E+00
DAV:  19    -0.715749438952E+03    0.91499E-03   -0.22977E-03 24680   0.349E-01    0.590E-01
DAV:  20    -0.715749373707E+03    0.65245E-04   -0.19364E-03 25272   0.214E-01    0.238E-01
DAV:  21    -0.715749385331E+03   -0.11624E-04   -0.42022E-04 21624   0.133E-01    0.233E-01
DAV:  22    -0.715749358212E+03    0.27120E-04   -0.81550E-05 14816   0.851E-02    0.965E-02
DAV:  23    -0.715749354325E+03    0.38865E-05   -0.46283E-05 12200   0.648E-02
   1 F= -.71574935E+03 E0= -.71574024E+03  d E =-.182357E-01
```

This is critic2's table, with the atoms in order of atomic number. Volumes are in bohr³, each of 0.14818 Å³. The last column has the valence electrons in each basin, and the columns cp, ncp and mult, which label the sites, aren't used. Nor are Pop and Lap, the sums of the whole density and its Laplacian, which the cusps spoil.

```
* Integrated atomic properties
# Integrable properties 1 to 4
# Id   cp   ncp   Name  Z   mult     Volume            Pop             Lap          electrons
  1    1    1      N    7   --   1.40752946E+02  6.97529765E+00 -7.85152818E-03  4.98898831E+00
  2    2    2      N    7   --   1.19135494E+02  6.98390342E+00  5.93011921E-02  5.00065289E+00
  3    3    3      N    7   --   1.33052273E+02  7.02405414E+00  2.14303021E-02  4.99596529E+00
  4    4    4      N    7   --   7.30574656E+01  8.56132528E+00 -1.33926112E-01  6.57190689E+00
  5    5    5      N    7   --   1.32737743E+02  7.00669772E+00  4.97877825E-02  5.00025777E+00
  6    6    6      N    7   --   1.44429640E+02  7.09411849E+00  3.70837821E-01  5.02773355E+00
  7    7    7      N    7   --   8.95371561E+01  8.40670587E+00 -2.90550887E-01  6.41389172E+00
  8    8    8      N    7   --   1.32059077E+02  6.95002206E+00 -1.06004051E-01  4.97399738E+00
  9    9    9      N    7   --   7.19739713E+01  8.51909948E+00 -7.56718124E-02  6.52036985E+00
  10   10   10     N    7   --   1.30612373E+02  7.10356252E+00  4.19497541E-02  5.03669019E+00
  11   11   11     N    7   --   1.38850743E+02  6.96008422E+00 -1.89881848E-02  4.96889633E+00
  12   12   12     N    7   --   1.36138873E+02  7.02257447E+00 -3.05785453E-02  5.03124726E+00
  13   13   13     N    7   --   1.40381073E+02  6.95299340E+00 -1.58537730E-02  4.97745688E+00
  14   14   14     N    7   --   1.27791906E+02  7.01852067E+00  1.65504700E-01  5.04440175E+00
  15   15   15     N    7   --   1.36150655E+02  7.00670523E+00  2.72992973E-02  5.02348992E+00
  16   16   16     N    7   --   1.28470700E+02  7.02739670E+00 -8.36456183E-02  5.01455123E+00
  17   17   17     N    7   --   1.33796253E+02  7.02642360E+00  1.21595093E-03  5.02348183E+00
  18   18   18     N    7   --   7.51846143E+01  8.56790515E+00 -2.69956456E+00  6.55329662E+00
  19   19   19     As   33  --   1.58658385E+02  3.14094595E+01 -3.46266800E-01  1.49187674E+01
  20   20   20     As   33  --   1.76016401E+02  3.25836208E+01  1.81974819E-01  1.51183985E+01
  21   21   21     As   33  --   2.01584571E+02  3.23418311E+01 -7.99784659E-02  1.48162932E+01
  22   22   22     As   33  --   1.36871471E+02  3.34212519E+01  2.90275406E-01  1.51789281E+01
  23   23   23     As   33  --   2.00382879E+02  3.17893463E+01 -2.91637732E-01  1.51233341E+01
  24   24   24     Se   34  --   2.29672288E+02  3.32323776E+01  2.98252000E-01  6.80590665E+00
  25   25   25     Se   34  --   2.53790196E+02  3.39455925E+01  3.12302132E-01  6.58352652E+00
  26   26   26     Se   34  --   1.86438023E+02  3.60038107E+01  2.56030075E-02  6.85823901E+00
  27   27   27     Se   34  --   1.91401838E+02  3.53977264E+01 -9.73621333E-01  6.76224659E+00
  28   28   28     Se   34  --   1.77101571E+02  3.32884583E+01  6.52801444E-02  6.83936897E+00
  29   29   29     Se   34  --   1.83607473E+02  3.32791659E+01  1.39814255E-01  6.62001269E+00
  30   30   30     Se   34  --   1.78052031E+02  3.33056638E+01 -5.17568239E-01  6.72736395E+00
  31   31   31     Se   34  --   1.89751099E+02  3.30579199E+01  1.64703844E-01  6.53186400E+00
  32   32   32     Sb   51  --   2.00922229E+02  4.86218681E+01 -4.37242272E-01  1.42478706E+01
  33   33   33     Sb   51  --   2.38673779E+02  4.91535427E+01 -5.83596197E-01  1.49851743E+01
  34   34   34     Sb   51  --   1.68506435E+02  4.85515431E+01  3.05318715E-01  1.43064816E+01
  35   35   35     Sb   51  --   2.39306266E+02  4.89864567E+01 -2.21697425E-01  1.47758906E+01
  36   36   36     Ta   73  --   9.13607345E+01  6.88184621E+01  2.14807363E+00  1.13503031E+01
  37   37   37     Ta   73  --   7.98715819E+01  7.10828805E+01  6.14199963E-01  1.07439164E+01
  38   38   38     Ta   73  --   7.71610595E+01  6.85347352E+01  4.03910942E-01  1.06384479E+01
  39   39   39     Ta   73  --   7.51933091E+01  6.68520185E+01 -1.92132168E-01  1.06388401E+01
  40   40   40     Ta   73  --   9.26030064E+01  8.11129047E+01  1.41934005E+00  1.12615488E+01
------------------------------------------------------------------------------------------------
  Sum                            5.91103958E+03  1.11697803E+03 -8.02713451E-12  3.37999999E+02
```

critic2 took 8.4 s, reading the grids included, with 16 threads (Intel(R) Xeon(R) Processor @ 2.80GHz).

The basins hold 338.000 of the cell's 338 valence electrons, and fill 875.93 of its 875.93 Å³. An atom's charge is the valence count that the calculation gives it, less the electrons N in its basin. Its radius is that of a sphere of the basin's volume.

| Site | Atoms | Fractional position | Valence | N | Charge (e) | Volume (Å³) | Radius (Å) |
| --- | --- | --- | --- | --- | --- | --- | --- |
| Ta1 | 1 | 0.156 0.951 0.812 | 13 | 11.350 | +1.650 | 13.54 | 1.48 |
| Ta2 | 1 | 0.500 0.630 0.825 | 13 | 10.744 | +2.256 | 11.84 | 1.41 |
| Ta3 | 1 | 0.874 0.440 0.745 | 13 | 10.638 | +2.362 | 11.43 | 1.40 |
| Ta4 | 1 | 0.343 0.302 0.844 | 13 | 10.639 | +2.361 | 11.14 | 1.39 |
| Ta5 | 1 | 0.723 0.134 0.751 | 13 | 11.261 | +1.739 | 13.72 | 1.49 |
| Sb1 | 1 | 0.324 0.010 0.162 | 15 | 14.248 | +0.752 | 29.77 | 1.92 |
| Sb2 | 1 | 0.225 0.215 0.652 | 15 | 14.985 | +0.015 | 35.37 | 2.04 |
| Sb3 | 1 | 0.067 0.616 0.021 | 15 | 14.306 | +0.694 | 24.97 | 1.81 |
| Sb4 | 1 | 0.987 0.405 0.083 | 15 | 14.776 | +0.224 | 35.46 | 2.04 |
| As1 | 1 | 0.730 0.948 0.005 | 15 | 14.919 | +0.081 | 23.51 | 1.78 |
| As2 | 1 | 0.315 0.084 0.048 | 15 | 15.118 | -0.118 | 26.08 | 1.84 |
| As3 | 1 | 0.659 0.656 0.207 | 15 | 14.816 | +0.184 | 29.87 | 1.92 |
| As4 | 1 | 0.728 0.024 0.903 | 15 | 15.179 | -0.179 | 20.28 | 1.69 |
| As5 | 1 | 0.084 0.509 0.199 | 15 | 15.123 | -0.123 | 29.69 | 1.92 |
| Se1 | 1 | 0.343 0.452 0.652 | 6 | 6.806 | -0.806 | 34.03 | 2.01 |
| Se2 | 1 | 0.915 0.161 0.204 | 6 | 6.583 | -0.583 | 37.61 | 2.08 |
| Se3 | 1 | 0.476 0.506 0.925 | 6 | 6.858 | -0.858 | 27.63 | 1.88 |
| Se4 | 1 | 0.125 0.985 0.691 | 6 | 6.762 | -0.762 | 28.36 | 1.89 |
| Se5 | 1 | 0.102 0.780 0.893 | 6 | 6.839 | -0.839 | 26.24 | 1.84 |
| Se6 | 1 | 0.844 0.235 0.931 | 6 | 6.620 | -0.620 | 27.21 | 1.87 |
| Se7 | 1 | 0.561 0.803 0.759 | 6 | 6.727 | -0.727 | 26.38 | 1.85 |
| Se8 | 1 | 0.658 0.730 0.106 | 6 | 6.532 | -0.532 | 28.12 | 1.89 |
| N1 | 1 | 0.485 0.007 0.358 | 5 | 4.989 | +0.011 | 20.86 | 1.71 |
| N2 | 1 | 0.992 0.700 0.614 | 5 | 5.001 | -0.001 | 17.65 | 1.62 |
| N3 | 1 | 0.559 0.512 0.476 | 5 | 4.996 | +0.004 | 19.72 | 1.68 |
| N4 | 1 | 0.826 0.302 0.798 | 5 | 6.572 | -1.572 | 10.83 | 1.37 |
| N5 | 1 | 0.540 0.313 0.334 | 5 | 5.000 | 0.000 | 19.67 | 1.67 |
| N6 | 1 | 0.314 0.949 0.319 | 5 | 5.028 | -0.028 | 21.40 | 1.72 |
| N7 | 1 | 0.970 0.604 0.782 | 5 | 6.414 | -1.414 | 13.27 | 1.47 |
| N8 | 1 | 0.196 0.166 0.473 | 5 | 4.974 | +0.026 | 19.57 | 1.67 |
| N9 | 1 | 0.397 0.449 0.792 | 5 | 6.520 | -1.520 | 10.67 | 1.37 |
| N10 | 1 | 0.071 0.228 0.447 | 5 | 5.037 | -0.037 | 19.35 | 1.67 |
| N11 | 1 | 0.681 0.919 0.493 | 5 | 4.969 | +0.031 | 20.58 | 1.70 |
| N12 | 1 | 0.191 0.674 0.359 | 5 | 5.031 | -0.031 | 20.17 | 1.69 |
| N13 | 1 | 0.105 0.704 0.405 | 5 | 4.978 | +0.022 | 20.80 | 1.71 |
| N14 | 1 | 0.621 0.957 0.539 | 5 | 5.044 | -0.044 | 18.94 | 1.65 |
| N15 | 1 | 0.602 0.408 0.334 | 5 | 5.024 | -0.024 | 20.18 | 1.69 |
| N16 | 1 | 0.690 0.451 0.503 | 5 | 5.015 | -0.015 | 19.04 | 1.66 |
| N17 | 1 | 0.117 0.717 0.570 | 5 | 5.024 | -0.024 | 19.83 | 1.68 |
| N18 | 1 | 0.245 0.131 0.809 | 5 | 6.553 | -1.553 | 11.14 | 1.39 |

For an error bar the charges were found again in r²SCAN with lighter settings: 500 eV, a 7×2×1 mesh, a grid of 48×144×256 points and no rVV10.

```
* Integrated atomic properties
# Integrable properties 1 to 4
# Id   cp   ncp   Name  Z   mult     Volume            Pop             Lap          electrons
  1    1    1      N    7   --   1.40471576E+02  6.95966680E+00 -2.38531568E-04  4.98368092E+00
  2    2    2      N    7   --   1.19045878E+02  7.01797432E+00  1.55512539E-01  4.99754632E+00
  3    3    3      N    7   --   1.33615713E+02  7.05410125E+00 -2.03797953E-01  5.03996341E+00
  4    4    4      N    7   --   7.30025820E+01  8.53166231E+00  3.87025258E-01  6.56855424E+00
  5    5    5      N    7   --   1.32827683E+02  7.01004639E+00  5.38481828E-01  5.01141235E+00
  6    6    6      N    7   --   1.44845960E+02  7.03043047E+00  1.45530806E-01  5.03262992E+00
  7    7    7      N    7   --   8.95860526E+01  8.42366480E+00 -1.00495953E-01  6.41294460E+00
  8    8    8      N    7   --   1.32893107E+02  7.04219675E+00  4.31067729E-01  5.04028751E+00
  9    9    9      N    7   --   7.17905161E+01  8.51185473E+00  1.78982247E+00  6.51635960E+00
  10   10   10     N    7   --   1.29972312E+02  6.92783868E+00 -3.60337929E-01  4.97065641E+00
  11   11   11     N    7   --   1.38441844E+02  6.92575539E+00  6.80784823E-02  4.95378902E+00
  12   12   12     N    7   --   1.36390466E+02  7.16176958E+00  2.37265895E-01  5.06404023E+00
  13   13   13     N    7   --   1.39874025E+02  6.91602216E+00 -2.71744887E-02  4.94440462E+00
  14   14   14     N    7   --   1.28089474E+02  7.12893117E+00  4.86115135E-02  5.05931998E+00
  15   15   15     N    7   --   1.35775738E+02  6.98492456E+00 -5.50559001E-02  5.01159174E+00
  16   16   16     N    7   --   1.27926769E+02  7.00707336E+00 -8.81157630E-02  4.97050320E+00
  17   17   17     N    7   --   1.33912161E+02  7.02193564E+00  1.54755196E-01  5.02602964E+00
  18   18   18     N    7   --   7.49039175E+01  8.60876176E+00 -1.51383451E+00  6.54942077E+00
  19   19   19     As   33  --   1.58629146E+02  3.13963227E+01  4.00578773E-01  1.49190338E+01
  20   20   20     As   33  --   1.75903466E+02  3.30626369E+01 -1.64726032E-01  1.51139452E+01
  21   21   21     As   33  --   2.01769280E+02  3.13010018E+01  2.03762323E-01  1.48195691E+01
  22   22   22     As   33  --   1.36893937E+02  3.23104892E+01  3.49980104E-01  1.51819930E+01
  23   23   23     As   33  --   2.00240576E+02  3.40622205E+01 -1.11417852E+00  1.51204101E+01
  24   24   24     Se   34  --   2.29474026E+02  3.37003963E+01  2.87728938E+00  6.80301261E+00
  25   25   25     Se   34  --   2.54017550E+02  4.12439417E+01  1.35321545E+00  6.58396137E+00
  26   26   26     Se   34  --   1.86444810E+02  3.77873849E+01 -6.51627903E-01  6.86041757E+00
  27   27   27     Se   34  --   1.90957606E+02  3.61193994E+01  3.01614553E-01  6.75572593E+00
  28   28   28     Se   34  --   1.76635162E+02  3.32093404E+01 -1.88621995E-01  6.83000751E+00
  29   29   29     Se   34  --   1.83276794E+02  3.30810715E+01 -3.40581480E-01  6.61249412E+00
  30   30   30     Se   34  --   1.77859876E+02  3.37044382E+01 -7.43709612E-01  6.72345693E+00
  31   31   31     Se   34  --   1.89898802E+02  3.33869911E+01 -4.25045011E-01  6.53548409E+00
  32   32   32     Sb   51  --   2.00812709E+02  4.66221461E+01 -2.96218937E-01  1.42482154E+01
  33   33   33     Sb   51  --   2.38300432E+02  5.77533904E+01 -4.29816619E+00  1.49803010E+01
  34   34   34     Sb   51  --   1.68470545E+02  4.78512620E+01 -2.65442650E-01  1.43052464E+01
  35   35   35     Sb   51  --   2.39786927E+02  4.90992040E+01 -1.20967233E-01  1.47887136E+01
  36   36   36     Ta   73  --   9.13474084E+01  7.06482161E+01  2.37230793E+00  1.13416286E+01
  37   37   37     Ta   73  --   8.02636109E+01  7.08275303E+01 -3.97328312E-01  1.07511692E+01
  38   38   38     Ta   73  --   7.76794207E+01  6.75973403E+01 -6.80863366E-01  1.06454313E+01
  39   39   39     Ta   73  --   7.54371536E+01  6.46263013E+01  3.00167966E-01  1.06447127E+01
  40   40   40     Ta   73  --   9.35745693E+01  6.93682803E+01 -7.85399534E-02  1.12819312E+01
------------------------------------------------------------------------------------------------
  Sum                            5.91103958E+03  1.12102392E+03 -8.08407508E-12  3.37999995E+02
```

critic2 took 3.9 s, reading the grids included, with 16 threads (AMD EPYC).

The error bar is the size of the change in each element's mean. It covers the settings, but neither the functional nor the choice of how to divide space.

| Element | First run (e) | Lighter settings (e) | ± |
| --- | --- | --- | --- |
| Ta | +2.073 | +2.067 | 0.006 |
| Sb | +0.421 | +0.419 | 0.002 |
| As | -0.031 | -0.031 | 0.000 |
| Se | -0.716 | -0.713 | 0.003 |
| N | -0.343 | -0.342 | 0.001 |

Hirshfeld's rule divides space otherwise. It shares the density at each point among the atoms in proportion to their free, neutral densities, and usually gives smaller charges. Here it was applied to the smooth valence density of the first run.

```
* Integrated atomic properties
# Integrable properties 1 to 4
# Id   cp   ncp   Name  Z   mult     Volume            Pop             Lap          electrons
  1    1    1      N    7   --   1.40829713E+02  6.97924271E+00 -8.69187172E-03  4.99293660E+00
  2    2    2      N    7   --   1.17518918E+02  6.98041430E+00 -1.00277312E-01  4.99698293E+00
  3    3    3      N    7   --   1.31725294E+02  7.03023804E+00 -1.36810499E-02  5.00215286E+00
  4    4    4      N    7   --   4.53739517E+01  7.33946622E+00 -1.77727383E+00  5.32892923E+00
  5    5    5      N    7   --   1.32567379E+02  7.01004435E+00 -3.81471761E-02  5.00356246E+00
  6    6    6      N    7   --   1.40376037E+02  7.07093248E+00 -9.86306973E-02  5.00454294E+00
  7    7    7      N    7   --   5.58379500E+01  7.33494556E+00 -1.58988147E+00  5.32133931E+00
  8    8    8      N    7   --   1.30510983E+02  6.97684004E+00 -2.91156047E-02  5.00088108E+00
  9    9    9      N    7   --   4.60169982E+01  7.34681465E+00 -1.80017141E+00  5.32908599E+00
  10   10   10     N    7   --   1.30025990E+02  7.06848079E+00 -1.96489290E-02  5.00153764E+00
  11   11   11     N    7   --   1.38357065E+02  6.99285908E+00 -2.17121787E-03  5.00173584E+00
  12   12   12     N    7   --   1.33325028E+02  6.99405921E+00 -8.16305003E-02  5.00279637E+00
  13   13   13     N    7   --   1.41563888E+02  6.96899839E+00  1.56885112E-02  4.99349376E+00
  14   14   14     N    7   --   1.25748994E+02  6.97450025E+00 -6.83229643E-02  5.00025213E+00
  15   15   15     N    7   --   1.32138273E+02  6.98809448E+00 -6.69953611E-02  5.00491983E+00
  16   16   16     N    7   --   1.27309794E+02  7.01464603E+00 -3.45904425E-02  5.00171299E+00
  17   17   17     N    7   --   1.30740023E+02  7.00948478E+00 -3.25981832E-02  5.00646256E+00
  18   18   18     N    7   --   4.79358913E+01  7.34234362E+00 -1.83109048E+00  5.31099503E+00
  19   19   19     As   33  --   1.61925630E+02  3.14745106E+01  8.98686617E-02  1.49791142E+01
  20   20   20     As   33  --   1.73324215E+02  3.25011660E+01 -5.18370708E-02  1.50235568E+01
  21   21   21     As   33  --   2.11655722E+02  3.24738396E+01  2.23758048E-01  1.49275791E+01
  22   22   22     As   33  --   1.30658359E+02  3.32021607E+01 -2.73344091E-02  1.49091627E+01
  23   23   23     As   33  --   1.99527197E+02  3.17058001E+01 -1.38106473E-03  1.50274460E+01
  24   24   24     Se   34  --   1.96514998E+02  3.25554470E+01 -6.61392272E-01  6.14896469E+00
  25   25   25     Se   34  --   2.22565116E+02  3.34957851E+01 -5.05240656E-01  6.15128219E+00
  26   26   26     Se   34  --   1.51431959E+02  3.52944206E+01 -8.97874934E-01  6.16988406E+00
  27   27   27     Se   34  --   1.69369548E+02  3.47104707E+01 -6.59882418E-01  6.09958678E+00
  28   28   28     Se   34  --   1.47667794E+02  3.25913388E+01 -8.48805014E-01  6.16586982E+00
  29   29   29     Se   34  --   1.59145803E+02  3.27238640E+01 -6.78856058E-01  6.09906862E+00
  30   30   30     Se   34  --   1.55039051E+02  3.26517055E+01 -6.12373067E-01  6.09844994E+00
  31   31   31     Se   34  --   1.68053064E+02  3.26217706E+01 -6.41465011E-01  6.12826156E+00
  32   32   32     Sb   51  --   2.38391279E+02  4.91917869E+01  7.39447567E-01  1.48117630E+01
  33   33   33     Sb   51  --   2.41926893E+02  4.91000100E+01  2.73239974E-01  1.49203855E+01
  34   34   34     Sb   51  --   1.95473264E+02  4.90710981E+01  7.63841179E-01  1.48087932E+01
  35   35   35     Sb   51  --   2.50288626E+02  4.91498758E+01  2.67157464E-01  1.49498630E+01
  36   36   36     Ta   73  --   1.37598982E+02  7.03114923E+01  1.57858052E+00  1.28457897E+01
  37   37   37     Ta   73  --   1.43640330E+02  7.29271128E+01  2.40806325E+00  1.25777200E+01
  38   38   38     Ta   73  --   1.41384051E+02  7.04406239E+01  2.48047735E+00  1.25537573E+01
  39   39   39     Ta   73  --   1.32923950E+02  6.87687945E+01  2.57590736E+00  1.25591274E+01
  40   40   40     Ta   73  --   1.34631583E+02  8.25925480E+01  1.76333059E+00  1.27402537E+01
------------------------------------------------------------------------------------------------
  Sum                            5.91103958E+03  1.11697803E+03  7.61017915E-11  3.37999999E+02
```

critic2 took 13.9 s, reading the grids included, with 16 threads (Intel(R) Xeon(R) Processor @ 2.80GHz).

| Element | Valence | Mean N | Hirshfeld charge (e) | Bader charge (e) |
| --- | --- | --- | --- | --- |
| Ta | 13 | 12.655 | +0.345 | +2.073 |
| Sb | 15 | 14.873 | +0.127 | +0.421 |
| As | 15 | 14.973 | +0.027 | -0.031 |
| Se | 6 | 6.133 | -0.133 | -0.716 |
| N | 5 | 5.072 | -0.072 | -0.343 |

The nominal charges are oxidation states that were assumed with the composition, and not calculated, so they need not be this structure's. Against them the mean Bader charges are Ta +2.07 for +5 (41%), Sb +0.42 for +5 (8%), As -0.03 for +5 (the opposite sign), Se -0.72 for -2 (36%) and N -0.34 for -3 (11%).

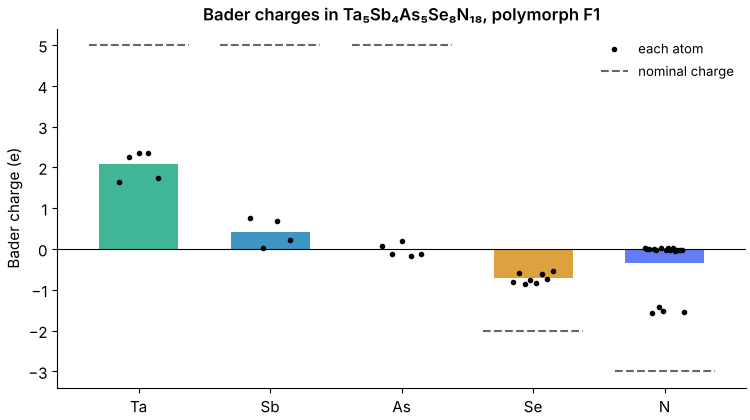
The Bader charge of each atom (dots) and each element's mean (bars), with the assumed nominal charges (dashed).

Neighbours are pairs with no third atom in the sphere that they span, and within 1.2 times either atom's nearest distance, with each distance scaled by the two covalent radii. A contact with under a fifth of the density of the densest one between the same elements is left out, as is one whose line dips twice. Along each pair's straight line the density of all electrons was interpolated, and its least value found. That lies close to the bond critical point of an unbent bond. It is low where closed shells touch, and higher where electrons are shared. Its place divides the distance into two radii.

| Pair | Distance (Å) | In the cell | Least density (e/Å³) | First radius (Å) | Second radius (Å) |
| --- | --- | --- | --- | --- | --- |
| N10–N8 | 1.097 | 1 | 4.815 | 0.55 | 0.55 |
| N12–N13 | 1.097 | 1 | 4.814 | 0.55 | 0.55 |
| N16–N3 | 1.097 | 1 | 4.814 | 0.55 | 0.55 |
| N1–N6 | 1.098 | 1 | 4.812 | 0.55 | 0.55 |
| N11–N14 | 1.098 | 1 | 4.811 | 0.55 | 0.55 |
| N15–N5 | 1.098 | 1 | 4.805 | 0.55 | 0.55 |
| N17–N2 | 1.098 | 1 | 4.808 | 0.55 | 0.55 |
| Ta3–N7 | 1.955 | 1 | 1.098 | 1.04 | 0.92 |
| Ta2–N7 | 2.014 | 1 | 0.932 | 1.07 | 0.95 |
| Ta2–N7 | 2.015 | 1 | 0.929 | 1.07 | 0.95 |
| Ta4–N18 | 2.015 | 1 | 0.932 | 1.07 | 0.95 |
| Ta4–N4 | 2.032 | 2 | 0.903 | 1.08 | 0.96 |
| Ta3–N9 | 2.041 | 2 | 0.898 | 1.08 | 0.96 |
| Ta3–N4 | 2.063 | 1 | 0.857 | 1.07 | 0.99 |
| Ta1–N18 | 2.072 | 1 | 0.792 | 1.08 | 0.99 |
| Ta5–N4 | 2.075 | 1 | 0.799 | 1.10 | 0.98 |
| Ta2–N9 | 2.119 | 1 | 0.741 | 1.10 | 1.02 |
| Ta4–N9 | 2.135 | 1 | 0.719 | 1.11 | 1.02 |
| Ta5–N18 | 2.186 | 2 | 0.635 | 1.14 | 1.05 |
| As3–Se8 | 2.429 | 1 | 0.573 | 1.17 | 1.26 |
| As4–Se6 | 2.434 | 1 | 0.579 | 1.17 | 1.27 |
| As3–As5 | 2.443 | 1 | 0.571 | 1.22 | 1.22 |
| As3–As5 | 2.444 | 1 | 0.570 | 1.22 | 1.22 |
| As1–As4 | 2.461 | 1 | 0.558 | 1.21 | 1.26 |
| As1–As2 | 2.475 | 1 | 0.544 | 1.24 | 1.24 |
| As1–As2 | 2.476 | 1 | 0.544 | 1.24 | 1.24 |
| Sb4–As5 | 2.651 | 1 | 0.461 | 1.30 | 1.35 |
| Sb1–As2 | 2.687 | 1 | 0.453 | 1.34 | 1.34 |
| Ta2–Se7 | 2.586 | 1 | 0.529 | 1.24 | 1.34 |
| Ta1–Se7 | 2.631 | 1 | 0.459 | 1.26 | 1.37 |
| Ta1–Se7 | 2.632 | 1 | 0.459 | 1.26 | 1.37 |
| Ta1–Se4 | 2.691 | 1 | 0.385 | 1.26 | 1.43 |
| Ta5–Se4 | 2.694 | 2 | 0.410 | 1.27 | 1.43 |
| Ta3–Se1 | 2.703 | 2 | 0.409 | 1.27 | 1.43 |
| Ta2–Se3 | 2.722 | 1 | 0.390 | 1.28 | 1.44 |
| Ta4–Se3 | 2.754 | 1 | 0.348 | 1.29 | 1.46 |
| Ta4–Se6 | 2.767 | 2 | 0.362 | 1.30 | 1.47 |
| Ta2–Se5 | 2.768 | 1 | 0.357 | 1.30 | 1.47 |
| Ta2–Se5 | 2.773 | 1 | 0.354 | 1.30 | 1.47 |
| Ta1–Se5 | 2.776 | 1 | 0.349 | 1.30 | 1.47 |
| Ta1–As4 | 2.704 | 1 | 0.384 | 1.30 | 1.41 |
| Ta1–As4 | 2.707 | 1 | 0.382 | 1.30 | 1.41 |
| Sb3–Sb4 | 2.903 | 1 | 0.381 | 1.48 | 1.42 |
| Sb1–Se2 | 2.568 | 2 | 0.516 | 1.23 | 1.34 |
| Sb2–Se1 | 2.719 | 1 | 0.378 | 1.31 | 1.41 |
| Sb3–Se8 | 2.773 | 1 | 0.360 | 1.33 | 1.44 |
| Sb3–Se8 | 2.774 | 1 | 0.359 | 1.33 | 1.44 |
| Sb2–Se4 | 2.869 | 1 | 0.280 | 1.38 | 1.49 |
| Sb3–Se3 | 2.899 | 1 | 0.285 | 1.39 | 1.51 |
| Sb3–Se3 | 2.901 | 1 | 0.283 | 1.39 | 1.51 |
| Ta5–Sb2 | 3.009 | 1 | 0.275 | 1.41 | 1.59 |
| Ta5–Sb2 | 3.011 | 1 | 0.274 | 1.42 | 1.60 |
| Ta3–Sb2 | 3.558 | 2 | 0.116 | 1.64 | 1.92 |

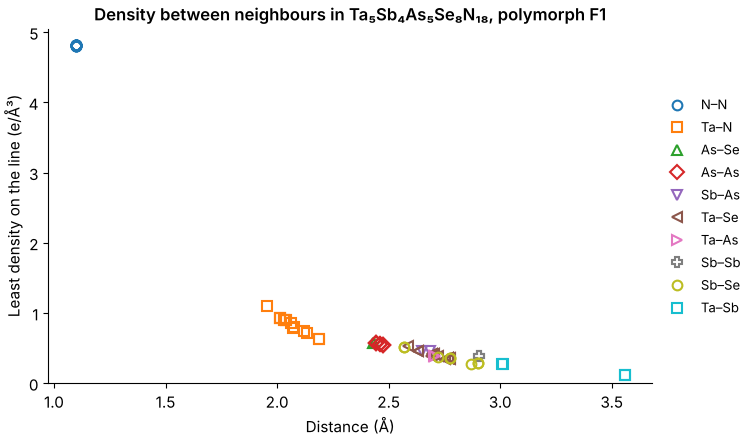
The least electron density on the straight line between each pair of neighbours, against their distance.

This is the density in e/Å³ along the densest contact of each pair of elements, against the share of the way from the first atom to the second.

| Share | N–N, 1.10 Å | Ta–N, 1.95 Å | As–Se, 2.43 Å | As–As, 2.44 Å | Sb–As, 2.65 Å | Ta–Se, 2.59 Å | Ta–As, 2.70 Å | Sb–Sb, 2.90 Å | Sb–Se, 2.57 Å | Ta–Sb, 3.01 Å |
| --- | --- | --- | --- | --- | --- | --- | --- | --- | --- | --- |
| 0.15 | 23.7 | 101 | 25.7 | 25.3 | 24.1 | 30.5 | 25.1 | 19.5 | 25.6 | 16.4 |
| 0.20 | 9.45 | 29.4 | 7.01 | 6.89 | 9.99 | 10 | 8.57 | 6.73 | 11.3 | 5.9 |
| 0.25 | 6.05 | 12.1 | 2.3 | 2.29 | 3.55 | 4.53 | 3.77 | 2.27 | 4.16 | 2.38 |
| 0.30 | 5.25 | 6.36 | 1.12 | 1.15 | 1.44 | 2.13 | 1.69 | 1 | 1.67 | 1 |
| 0.35 | 5.03 | 3.58 | 0.772 | 0.808 | 0.778 | 1.09 | 0.829 | 0.613 | 0.867 | 0.498 |
| 0.40 | 4.92 | 2.12 | 0.643 | 0.67 | 0.555 | 0.681 | 0.501 | 0.468 | 0.604 | 0.326 |
| 0.45 | 4.84 | 1.42 | 0.587 | 0.598 | 0.478 | 0.545 | 0.396 | 0.403 | 0.525 | 0.278 |
| 0.50 | 4.82 | 1.14 | 0.583 | 0.571 | 0.462 | 0.536 | 0.39 | 0.381 | 0.521 | 0.281 |
| 0.55 | 4.84 | 1.11 | 0.631 | 0.593 | 0.488 | 0.598 | 0.438 | 0.393 | 0.568 | 0.314 |
| 0.60 | 4.92 | 1.25 | 0.735 | 0.66 | 0.561 | 0.721 | 0.535 | 0.449 | 0.668 | 0.384 |
| 0.65 | 5.03 | 1.56 | 0.907 | 0.796 | 0.68 | 0.906 | 0.677 | 0.589 | 0.83 | 0.516 |
| 0.70 | 5.25 | 2.02 | 1.23 | 1.14 | 0.921 | 1.19 | 0.922 | 0.973 | 1.1 | 0.844 |
| 0.75 | 6.05 | 2.63 | 2.21 | 2.28 | 1.62 | 1.87 | 1.55 | 2.25 | 1.81 | 1.88 |
| 0.80 | 9.46 | 3.36 | 6.35 | 6.88 | 4.56 | 4.73 | 4.15 | 6.74 | 4.84 | 5.69 |
| 0.85 | 23.8 | 4.49 | 24.8 | 25.3 | 18.1 | 19.1 | 16.6 | 19.4 | 19.7 | 17.6 |

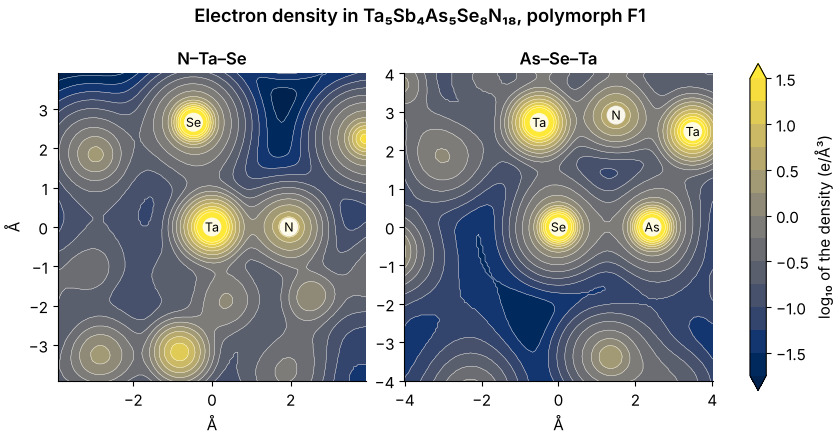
The density of all electrons in planes through N–Ta–Se and As–Se–Ta, with contours a quarter of a decade apart. Atoms within 0.35 Å of a plane are labelled.

The electron localisation function, ELF, is near 1 where electrons pair, 0.5 in a uniform gas, and near 0 between closed shells. It was found from the smooth valence orbitals on a grid of 24×70×140 points, so it is only qualitative near a nucleus, and means nothing inside the cores. These are its values along the same lines.

| Share | N–N | Ta–N | As–Se | As–As | Sb–As | Ta–Se | Ta–As | Sb–Sb | Sb–Se | Ta–Sb |
| --- | --- | --- | --- | --- | --- | --- | --- | --- | --- | --- |
| 0.25 | 0.51 | 0.84 | 0.55 | 0.62 | 0.22 | 0.81 | 0.78 | 0.34 | 0.18 | 0.70 |
| 0.30 | 0.66 | 0.80 | 0.65 | 0.71 | 0.36 | 0.66 | 0.58 | 0.48 | 0.32 | 0.42 |
| 0.35 | 0.77 | 0.70 | 0.69 | 0.75 | 0.43 | 0.43 | 0.33 | 0.54 | 0.40 | 0.22 |
| 0.40 | 0.83 | 0.53 | 0.69 | 0.75 | 0.47 | 0.33 | 0.23 | 0.62 | 0.43 | 0.21 |
| 0.45 | 0.86 | 0.38 | 0.72 | 0.77 | 0.58 | 0.44 | 0.31 | 0.72 | 0.53 | 0.34 |
| 0.50 | 0.87 | 0.38 | 0.76 | 0.77 | 0.70 | 0.65 | 0.53 | 0.76 | 0.67 | 0.52 |
| 0.55 | 0.86 | 0.52 | 0.79 | 0.75 | 0.76 | 0.81 | 0.72 | 0.69 | 0.76 | 0.59 |
| 0.60 | 0.83 | 0.70 | 0.81 | 0.73 | 0.76 | 0.88 | 0.79 | 0.56 | 0.80 | 0.54 |
| 0.65 | 0.76 | 0.82 | 0.81 | 0.72 | 0.76 | 0.90 | 0.81 | 0.47 | 0.81 | 0.48 |
| 0.70 | 0.65 | 0.84 | 0.78 | 0.68 | 0.75 | 0.89 | 0.81 | 0.43 | 0.80 | 0.45 |
| 0.75 | 0.50 | 0.80 | 0.73 | 0.59 | 0.68 | 0.85 | 0.76 | 0.31 | 0.75 | 0.35 |

| Pair | Mean ELF where the density is least |
| --- | --- |
| N–N | 0.87 |
| Ta–N | 0.39 |
| As–Se | 0.73 |
| As–As | 0.77 |
| Sb–As | 0.71 |
| Ta–Se | 0.43 |
| Ta–As | 0.43 |
| Sb–Sb | 0.75 |
| Sb–Se | 0.48 |
| Ta–Sb | 0.30 |

Its maxima above 0.6 that lie over 0.45 Å from every nucleus mark bonding pairs, lone pairs, or the closed outer shell of an anion or a cation. One this close to a heavy atom can lie inside its core. In a void with almost no density the function is unreliable. Those over 0.5 Å beyond the nearest atom's covalent radius aren't listed. This is the highest beside each site.

| Nearest site | ELF | Fractional position | Distance (Å) | Next nearest | Its distance (Å) |
| --- | --- | --- | --- | --- | --- |
| N13 | 0.97 | 0.042 0.729 0.436 | 0.76 | N12 | 1.85 |
| N1 | 0.97 | 0.583 0.043 0.386 | 0.73 | N6 | 1.83 |
| N15 | 0.97 | 0.625 0.471 0.336 | 0.72 | N5 | 1.82 |
| N16 | 0.97 | 0.792 0.414 0.521 | 0.74 | N3 | 1.83 |
| N10 | 0.97 | 0.000 0.271 0.429 | 0.74 | N8 | 1.83 |
| N2 | 0.97 | 0.917 0.686 0.643 | 0.73 | N17 | 1.82 |
| N17 | 0.97 | 0.208 0.729 0.543 | 0.70 | N2 | 1.80 |
| N8 | 0.97 | 0.292 0.129 0.493 | 0.74 | N10 | 1.83 |
| N5 | 0.97 | 0.500 0.257 0.336 | 0.64 | N15 | 1.74 |
| N11 | 0.97 | 0.708 0.900 0.464 | 0.66 | N14 | 1.75 |
| N3 | 0.97 | 0.458 0.543 0.457 | 0.69 | N16 | 1.78 |
| N6 | 0.97 | 0.208 0.914 0.293 | 0.71 | N1 | 1.81 |
| N12 | 0.97 | 0.250 0.657 0.329 | 0.72 | N13 | 1.81 |
| N14 | 0.97 | 0.583 0.986 0.571 | 0.76 | N11 | 1.86 |
| Se2 | 0.94 | 0.917 0.157 0.243 | 0.85 | Sb1 | 2.87 |
| Se7 | 0.94 | 0.542 0.786 0.714 | 0.95 | N2 | 2.82 |
| Se4 | 0.94 | 0.083 0.929 0.657 | 0.91 | N2 | 2.68 |
| Se6 | 0.94 | 0.875 0.257 0.971 | 0.88 | Sb4 | 2.77 |
| Se1 | 0.93 | 0.333 0.471 0.614 | 0.87 | N16 | 2.80 |
| As3 | 0.93 | 0.708 0.743 0.257 | 1.39 | N12 | 2.96 |
| Se5 | 0.92 | 0.125 0.800 0.936 | 0.93 | As1 | 2.76 |
| Se8 | 0.92 | 0.708 0.800 0.107 | 0.80 | As3 | 2.86 |
| As5 | 0.91 | 0.083 0.457 0.250 | 1.31 | N15 | 2.63 |
| Se3 | 0.89 | 0.500 0.557 0.900 | 0.85 | Ta2 | 1.90 |
| Sb2 | 0.87 | 0.125 0.171 0.586 | 1.46 | N8 | 2.45 |
| As1 | 0.87 | 0.708 0.871 0.007 | 0.89 | Se8 | 2.82 |
| Ta4 | 0.87 | 0.333 0.300 0.821 | 0.47 | N4 | 1.85 |
| N4 | 0.87 | 0.833 0.343 0.779 | 0.67 | Ta3 | 1.40 |
| As2 | 0.87 | 0.375 0.186 0.043 | 1.19 | Se6 | 3.08 |
| N18 | 0.86 | 0.292 0.171 0.829 | 0.59 | Ta4 | 1.50 |
| Ta3 | 0.86 | 0.833 0.400 0.736 | 0.48 | N4 | 1.86 |
| N7 | 0.86 | 0.833 0.629 0.786 | 0.61 | Ta2 | 1.51 |
| Ta2 | 0.86 | 0.625 0.643 0.836 | 0.48 | N7 | 1.82 |
| N9 | 0.86 | 0.375 0.414 0.814 | 0.67 | Ta4 | 1.50 |
| Sb1 | 0.86 | 0.292 0.900 0.193 | 1.50 | N6 | 2.72 |
| Ta5 | 0.86 | 0.708 0.143 0.771 | 0.46 | N4 | 1.85 |
| Ta1 | 0.85 | 0.083 0.971 0.800 | 0.46 | N18 | 1.84 |
| As4 | 0.83 | 0.917 0.000 0.879 | 0.94 | Ta1 | 1.80 |
| Sb3 | 0.76 | 0.042 0.514 0.050 | 1.39 | Sb4 | 1.51 |
| Sb4 | 0.74 | 0.917 0.286 0.071 | 1.36 | As2 | 2.90 |

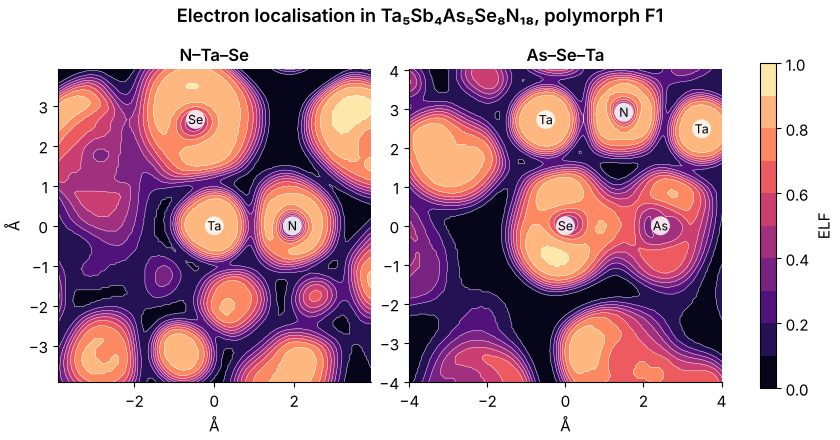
The electron localisation function of the valence electrons in planes through N–Ta–Se and As–Se–Ta. Atoms within 0.35 Å of a plane are labelled, and values inside their cores mean nothing. Any specks or ragged edges where the density is low are numerical noise.

VASP averages an electron's electrostatic energy in the smooth density over a small sphere round each nucleus. Between atoms of one element, a lower energy tends to bind the core electrons more tightly. It isn't a core level, which also feels exchange and correlation, and the true shape of the atom's own shells inside its sphere. So calculated core levels can split by more or less. These are VASP's values in eV, with the atoms in order of atomic number.

```
 average (electrostatic) potential at core
       1-126.3751       2-126.0129       3-126.1586       4-123.9162       5-126.2643
       6-126.3878       7-123.4694       8-126.1989       9-123.5056      10-126.1963
      11-126.0781      12-126.2042      13-126.1888      14-126.0880      15-126.2694
      16-126.1684      17-125.9825      18-123.9759      19 -39.1560      20 -38.8913
      21 -39.4124      22 -39.2591      23 -38.9763      24 -59.3945      25 -59.8969
      26 -59.6909      27 -59.6368      28 -59.3030      29 -59.9625      30 -59.3512
      31 -60.2695      32 -90.0742      33 -89.2770      34 -90.0092      35 -89.5062
      36 -97.9689      37 -98.7425      38 -98.6756      39 -98.9581      40 -98.4958
```

| Site | Energy at the core (eV) | Below the element's mean (eV) | Madelung potential of the Bader charges (V) | Of the nominal charges (V) |
| --- | --- | --- | --- | --- |
| Ta1 | -97.969 | -0.60 | -9.78 | +95.58 |
| Ta2 | -98.743 | +0.17 | -18.61 | +58.15 |
| Ta3 | -98.676 | +0.11 | -20.14 | -17.49 |
| Ta4 | -98.958 | +0.39 | -19.88 | +97.31 |
| Ta5 | -98.496 | -0.07 | -11.07 | +29.88 |
| Sb1 | -90.074 | +0.36 | -5.52 | +85.32 |
| Sb2 | -89.277 | -0.44 | +2.59 | -91.55 |
| Sb3 | -90.009 | +0.29 | -4.23 | +185.01 |
| Sb4 | -89.506 | -0.21 | -1.15 | +179.42 |
| As1 | -39.156 | +0.02 | -0.45 | +229.52 |
| As2 | -38.891 | -0.25 | +1.16 | +217.55 |
| As3 | -39.412 | +0.27 | -2.44 | +45.14 |
| As4 | -39.259 | +0.12 | +3.93 | +195.15 |
| As5 | -38.976 | -0.16 | +0.05 | +62.05 |
| Se1 | -59.395 | -0.29 | +6.96 | -77.18 |
| Se2 | -59.897 | +0.21 | +3.19 | +66.35 |
| Se3 | -59.691 | 0.00 | +9.80 | +206.46 |
| Se4 | -59.637 | -0.05 | +8.46 | -12.68 |
| Se5 | -59.303 | -0.39 | +10.34 | +206.63 |
| Se6 | -59.962 | +0.27 | +6.53 | +235.28 |
| Se7 | -59.351 | -0.34 | +8.63 | +54.43 |
| Se8 | -60.270 | +0.58 | +5.07 | +208.18 |
| N1 | -126.375 | +0.74 | -2.24 | -201.40 |
| N2 | -126.013 | +0.38 | – | -182.59 |
| N3 | -126.159 | +0.52 | -3.42 | -270.55 |
| N4 | -123.916 | -1.72 | +25.30 | +150.92 |
| N5 | -126.264 | +0.63 | – | -170.97 |
| N6 | -126.388 | +0.75 | -1.16 | -145.39 |
| N7 | -123.469 | -2.17 | +20.83 | +96.02 |
| N8 | -126.199 | +0.56 | -2.73 | -255.07 |
| N9 | -123.506 | -2.13 | +23.50 | +121.63 |
| N10 | -126.196 | +0.56 | -2.22 | -259.85 |
| N11 | -126.078 | +0.44 | -2.90 | -261.26 |
| N12 | -126.204 | +0.57 | -1.76 | -187.65 |
| N13 | -126.189 | +0.55 | -2.78 | -240.86 |
| N14 | -126.088 | +0.45 | -1.80 | -230.79 |
| N15 | -126.269 | +0.63 | -2.87 | -164.46 |
| N16 | -126.168 | +0.53 | -3.26 | -258.99 |
| N17 | -125.983 | +0.35 | -3.33 | -230.54 |
| N18 | -123.976 | -1.66 | +24.01 | +180.64 |

The Madelung potentials are Ewald sums over point charges at the other nuclei. A higher one binds electrons more tightly, but it leaves out the atom's own charge and the shapes of its neighbours, so it need not follow small shifts. Their energy, E = ½ Σ qV, is -4.58 eV per atom with the Bader charges and 157.67 with the nominal ones.
